# Thermoelectric transport: YMnCNO3, polymorph S17

The bands are VASP's, in r²SCAN, with a Hubbard U where the polymorph has one.

The nominal charges in YMnCNO3 are Y +3, Mn +2, C +4, N -3 and O -2.

## Thermoelectric transport in YMnCNO3 (S17)

The values are those of state S17, which stands for the polymorph. The bands, and any rates of scattering, are those of the calculation of the carriers.

### From the bands alone

The Seebeck coefficient S is the mean entropy that a carrier takes with it, over its charge. It depends on how the time between collisions changes with energy, and not on its size, so with few carriers, all of one kind, the bands nearly settle it. Rigid bands are filled to each doping. Two simple models show how much it hangs on the scattering: one time for all carriers, and a rate in proportion to the density of states, as sound waves give. σ/τ is the conductivity for each second of that one time. A mean S is tr(σS)/tr σ, in which each direction counts by its conductivity, so off-diagonal terms can put it outside the three entries shown. The second model's rate can turn the sign of S, which is that model's doing and no prediction. Where heat excites about as many carriers as the doping gives, electrons and holes cancel in S, which then hangs on the gap and on the ratio of their times.

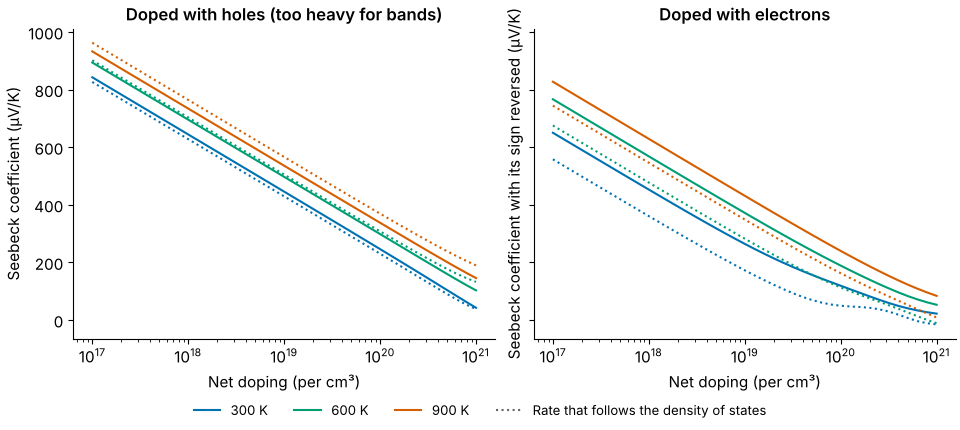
The Seebeck coefficient of YMnCNO3 (S17) from its bands alone, for grains side by side. Solid lines give every carrier the same time between collisions, and dotted ones a rate of scattering in proportion to the density of states. Where the carriers are too heavy for bands, the values are only formal.

With holes, which are too heavy for band transport, so that these are formal values, BoltzTraP2's sums give the following, with S in μV/K:

| T (K) | Net doping per cm³ | Fermi level into the band (eV) | S xx | S yy | S zz | Mean S | Mean S in the second model | σ/τ (S/(m s)) |
| --- | --- | --- | --- | --- | --- | --- | --- | --- |
| 300 | 10¹⁷ | −0.215 | +872 | +831 | +796 | +843 | +826 | 1.63×10¹⁴ |
| 300 | 3×10¹⁷ | −0.187 | +777 | +736 | +701 | +748 | +732 | 4.89×10¹⁴ |
| 300 | 10¹⁸ | −0.156 | +674 | +632 | +598 | +644 | +628 | 1.63×10¹⁵ |
| 300 | 3×10¹⁸ | −0.127 | +579 | +538 | +503 | +550 | +533 | 4.88×10¹⁵ |
| 300 | 10¹⁹ | −0.096 | +475 | +434 | +399 | +446 | +429 | 1.62×10¹⁶ |
| 300 | 3×10¹⁹ | −0.067 | +380 | +338 | +304 | +351 | +335 | 4.81×10¹⁶ |
| 300 | 10²⁰ | −0.034 | +277 | +233 | +199 | +246 | +230 | 1.54×10¹⁷ |
| 300 | 3×10²⁰ | 0.000 | +182 | +132 | +101 | +149 | +134 | 4.13×10¹⁷ |
| 300 | 10²¹ | +0.050 | +81 | +13 | +11 | +42 | +38 | 8.79×10¹⁷ |
| 600 | 10¹⁷ | −0.472 | +932 | +875 | +864 | +894 | +902 | 9.12×10¹³ |
| 600 | 3×10¹⁷ | −0.415 | +837 | +780 | +769 | +799 | +807 | 2.74×10¹⁴ |
| 600 | 10¹⁸ | −0.353 | +733 | +676 | +665 | +696 | +703 | 9.11×10¹⁴ |
| 600 | 3×10¹⁸ | −0.296 | +639 | +581 | +570 | +601 | +609 | 2.73×10¹⁵ |
| 600 | 10¹⁹ | −0.234 | +535 | +478 | +467 | +497 | +505 | 9.08×10¹⁵ |
| 600 | 3×10¹⁹ | −0.177 | +440 | +383 | +372 | +402 | +411 | 2.70×10¹⁶ |
| 600 | 10²⁰ | −0.113 | +337 | +278 | +269 | +298 | +308 | 8.77×10¹⁶ |
| 600 | 3×10²⁰ | −0.051 | +243 | +181 | +175 | +203 | +217 | 2.44×10¹⁷ |
| 600 | 10²¹ | +0.031 | +144 | +73 | +82 | +103 | +132 | 6.22×10¹⁷ |
| 900 | 10¹⁷ | −0.740 | +972 | +903 | +903 | +933 | +963 | 6.71×10¹³ |
| 900 | 3×10¹⁷ | −0.655 | +878 | +808 | +808 | +838 | +868 | 2.01×10¹⁴ |
| 900 | 10¹⁸ | −0.561 | +774 | +704 | +705 | +734 | +764 | 6.71×10¹⁴ |
| 900 | 3×10¹⁸ | −0.476 | +679 | +610 | +610 | +639 | +670 | 2.01×10¹⁵ |
| 900 | 10¹⁹ | −0.383 | +575 | +506 | +506 | +536 | +566 | 6.70×10¹⁵ |
| 900 | 3×10¹⁹ | −0.297 | +481 | +411 | +412 | +441 | +472 | 2.00×10¹⁶ |
| 900 | 10²⁰ | −0.202 | +377 | +307 | +308 | +338 | +369 | 6.55×10¹⁶ |
| 900 | 3×10²⁰ | −0.111 | +284 | +211 | +214 | +244 | +279 | 1.87×10¹⁷ |
| 900 | 10²¹ | +0.004 | +183 | +103 | +115 | +146 | +190 | 5.29×10¹⁷ |

With four different tenths of the k-points left out of the fit, the mean S at 300 K and 10¹⁹ holes per cm³ is +445.7, +445.7, +445.8 and +445.8.

With electrons, BoltzTraP2's sums give the following, with S in μV/K:

| T (K) | Net doping per cm³ | Fermi level into the band (eV) | S xx | S yy | S zz | Mean S | Mean S in the second model | σ/τ (S/(m s)) |
| --- | --- | --- | --- | --- | --- | --- | --- | --- |
| 300 | 10¹⁷ | −0.126 | −664 | −658 | −608 | −650 | −558 | 2.68×10¹⁵ |
| 300 | 3×10¹⁷ | −0.097 | −570 | −564 | −513 | −556 | −463 | 8.05×10¹⁵ |
| 300 | 10¹⁸ | −0.066 | −467 | −461 | −410 | −453 | −361 | 2.68×10¹⁶ |
| 300 | 3×10¹⁸ | −0.036 | −375 | −369 | −317 | −360 | −268 | 7.97×10¹⁶ |
| 300 | 10¹⁹ | −0.001 | −279 | −273 | −217 | −264 | −172 | 2.60×10¹⁷ |
| 300 | 3×10¹⁹ | +0.036 | −203 | −195 | −133 | −188 | −96 | 7.37×10¹⁷ |
| 300 | 10²⁰ | +0.088 | −133 | −121 | −54 | −119 | −49 | 2.15×10¹⁸ |
| 300 | 3×10²⁰ | +0.160 | −75 | −49 | −11 | −62 | −31 | 5.25×10¹⁸ |
| 300 | 10²¹ | +0.299 | −35 | +29 | −10 | −22 | +15 | 1.07×10¹⁹ |
| 600 | 10¹⁷ | −0.326 | −789 | −758 | −699 | −766 | −675 | 2.01×10¹⁵ |
| 600 | 3×10¹⁷ | −0.269 | −694 | −663 | −605 | −672 | −581 | 6.02×10¹⁵ |
| 600 | 10¹⁸ | −0.207 | −590 | −560 | −501 | −568 | −477 | 2.01×10¹⁶ |
| 600 | 3×10¹⁸ | −0.150 | −496 | −465 | −407 | −474 | −383 | 6.00×10¹⁶ |
| 600 | 10¹⁹ | −0.086 | −394 | −363 | −304 | −372 | −282 | 1.98×10¹⁷ |
| 600 | 3×10¹⁹ | −0.025 | −303 | −271 | −213 | −281 | −195 | 5.79×10¹⁷ |
| 600 | 10²⁰ | +0.050 | −210 | −173 | −121 | −189 | −113 | 1.79×10¹⁸ |
| 600 | 3×10²⁰ | +0.139 | −133 | −85 | −58 | −113 | −54 | 4.54×10¹⁸ |
| 600 | 10²¹ | +0.279 | −64 | −11 | −56 | −53 | +11 | 9.89×10¹⁸ |
| 900 | 10¹⁷ | −0.558 | −848 | −806 | −769 | −827 | −744 | 1.52×10¹⁵ |
| 900 | 3×10¹⁷ | −0.473 | −754 | −711 | −674 | −733 | −650 | 4.57×10¹⁵ |
| 900 | 10¹⁸ | −0.379 | −650 | −608 | −570 | −629 | −546 | 1.52×10¹⁶ |
| 900 | 3×10¹⁸ | −0.294 | −555 | −513 | −476 | −534 | −452 | 4.56×10¹⁶ |
| 900 | 10¹⁹ | −0.199 | −452 | −410 | −373 | −431 | −349 | 1.51×10¹⁷ |
| 900 | 3×10¹⁹ | −0.112 | −359 | −316 | −281 | −338 | −257 | 4.46×10¹⁷ |
| 900 | 10²⁰ | −0.010 | −260 | −215 | −187 | −240 | −162 | 1.41×10¹⁸ |
| 900 | 3×10²⁰ | +0.097 | −174 | −127 | −118 | −157 | −86 | 3.69×10¹⁸ |
| 900 | 10²¹ | +0.245 | −92 | −55 | −98 | −84 | −9 | 8.60×10¹⁸ |

With four different tenths of the k-points left out of the fit, the mean S at 300 K and 10¹⁹ electrons per cm³ is −265.5, −264.5, −263.9 and −263.9.

### Limits

The error bar on a Seebeck coefficient from the bands alone is its largest change when a tenth of the k-points is left out of the fit. That covers the sampling alone, and not the functional or the model. U − J is 1.8 eV on Mn d, as fixed by matching HSE06's moment in this compound. The moments were started opposed, as in the lowest of the calculated orders, and the cell ended with 0.0 μB. That state is kept at every temperature. Any open shell's filling is the one in which the run settled, and wasn't compared with others. No power factor is given. Moments that heat has disordered would scatter the carriers and change their bands, which this calculation leaves out. The holes are so heavy that they may hop, and the Seebeck coefficient of a band then doesn't apply. The bands are taken as rigid, and as they are at 0 K. Whether the crystal can be doped so far, or survives these temperatures, isn't decided here.
